# Charges and bonding: Si4SnPbO12, polymorph F1

The nominal charges in Si4SnPbO12 are Si +4, Sn +4, Pb +4 and O -2.

Values are for ordering F1-1 (P-31m) alone. It stands for 100% of this polymorph's weight at 300 K, which includes any orderings that have no DFT of their own.

Bader's analysis divides space at the surfaces across which the electron density has no gradient, so that each nucleus has a basin. The basins were found in the density of all electrons, rebuilt from the projector-augmented waves, with the weights of Yu and Trinkle in critic2. The smooth valence density was then added up in them, since a grid can't resolve the cusps at the nuclei.

The cell has 18 atoms, and these vectors in Å, which fix the axes x, y and z and all fractional coordinates: a₁ = (4.6750, 0.0000, 0.0000); a₂ = (-2.3375, 4.0487, 0.0000); a₃ = (0.0000, 0.0000, 8.8897). The density is that of r²SCAN+rVV10 in VASP at 600 eV, on a 6×6×3 mesh of k-points, and is tabulated on a grid of 72×72×128 points.

```
       N       E                     dE             d eps       ncg     rms          rms(c)
DAV:   1    -0.228495004790E+03   -0.22850E+03   -0.46505E+00  4760   0.228E+01    0.385E+00
DAV:   2    -0.228476236235E+03    0.18769E-01   -0.25530E-01  4656   0.447E+00    0.322E+00
DAV:   3    -0.228480674820E+03   -0.44386E-02   -0.18562E-01  4672   0.302E+00    0.789E-01
DAV:   4    -0.228469884317E+03    0.10791E-01   -0.55169E-02  4800   0.183E+00    0.285E-01
DAV:   5    -0.228470060156E+03   -0.17584E-03   -0.18963E-03  4424   0.387E-01    0.526E-02
DAV:   6    -0.228470055699E+03    0.44572E-05   -0.10158E-04  4616   0.267E-01    0.212E-02
DAV:   7    -0.228470056778E+03   -0.10796E-05   -0.12293E-05  2648   0.749E-02
   1 F= -.22847006E+03 E0= -.22847006E+03  d E =-.284008E-30
```

This is critic2's table, with the atoms in order of atomic number. Volumes are in bohr³, each of 0.14818 Å³. The last column has the valence electrons in each basin, and the columns cp, ncp and mult, which label the sites, aren't used. Nor are Pop and Lap, the sums of the whole density and its Laplacian, which the cusps spoil.

```
* Integrated atomic properties
# Integrable properties 1 to 4
# Id   cp   ncp   Name  Z   mult     Volume            Pop             Lap          electrons
  1    1    1      O    8   --   7.60839878E+01  9.52063420E+00 -1.42625371E+01  7.52221252E+00
  2    2    1      O    8   --   7.60848261E+01  9.52064454E+00 -3.75997927E+01  7.52222304E+00
  3    3    1      O    8   --   7.60848259E+01  9.52064454E+00 -3.75997689E+01  7.52222304E+00
  4    4    2      O    8   --   7.56263332E+01  9.50373443E+00 -6.85861162E+01  7.47116424E+00
  5    5    2      O    8   --   7.56248258E+01  9.50371737E+00  1.61085096E+02  7.47114712E+00
  6    6    2      O    8   --   7.56263335E+01  9.50373443E+00 -6.85860727E+01  7.47116425E+00
  7    7    1      O    8   --   7.60839878E+01  9.52063420E+00 -1.42625335E+01  7.52221252E+00
  8    8    1      O    8   --   7.60848261E+01  9.52064454E+00 -3.75997677E+01  7.52222304E+00
  9    9    1      O    8   --   7.60848259E+01  9.52064454E+00 -3.75997437E+01  7.52222304E+00
  10   10   2      O    8   --   7.56263332E+01  9.50373443E+00 -6.85860553E+01  7.47116424E+00
  11   11   2      O    8   --   7.56248258E+01  9.50371737E+00  1.61085141E+02  7.47114712E+00
  12   12   2      O    8   --   7.56263335E+01  9.50373443E+00 -6.85860124E+01  7.47116425E+00
  13   13   3      Si   14  --   1.73146838E+01  1.07738453E+01 -1.51136411E+01  7.41163506E-01
  14   14   3      Si   14  --   1.73146838E+01  1.07738453E+01 -1.51136411E+01  7.41163506E-01
  15   15   3      Si   14  --   1.73146838E+01  1.07738453E+01 -1.51136392E+01  7.41163506E-01
  16   16   3      Si   14  --   1.73146838E+01  1.07738453E+01 -1.51136392E+01  7.41163506E-01
  17   17   4      Sn   50  --   6.67241911E+01  3.61134471E+02  1.16402271E+01  1.13582022E+01
  18   18   5      Pb   82  --   8.92579951E+01  4.55912063E+03  1.79912497E+02  1.37168797E+01
------------------------------------------------------------------------------------------------
  Sum                            1.13550319E+03  5.07749670E+03 -7.76057618E-09  1.18000004E+02
```

critic2 took 1.3 s, reading the grids included, with 16 threads (AMD EPYC).

The basins hold 118.000 of the cell's 118 valence electrons, and fill 168.26 of its 168.26 Å³. An atom's charge is the valence count that the calculation gives it, less the electrons N in its basin. Its radius is that of a sphere of the basin's volume.

| Site | Atoms | Fractional position | Valence | N | Charge (e) | Volume (Å³) | Radius (Å) |
| --- | --- | --- | --- | --- | --- | --- | --- |
| Si | 4 | 0.667 0.333 0.755 | 4 | 0.741 | +3.259 | 2.57 | 0.85 |
| Sn | 1 | 0.000 0.000 0.000 | 14 | 11.358 | +2.642 | 9.89 | 1.33 |
| Pb | 1 | 0.000 0.000 0.500 | 16 | 13.717 | +2.283 | 13.23 | 1.47 |
| O1 | 6 | 0.361 0.361 0.863 | 6 | 7.522 | -1.522 | 11.27 | 1.39 |
| O2 | 6 | 0.625 0.000 0.354 | 6 | 7.471 | -1.471 | 11.21 | 1.39 |

For an error bar the charges were found again in r²SCAN with lighter settings: 500 eV, a 3×3×2 mesh, a grid of 60×60×108 points and no rVV10.

```
* Integrated atomic properties
# Integrable properties 1 to 4
# Id   cp   ncp   Name  Z   mult     Volume            Pop             Lap          electrons
  1    1    1      O    8   --   7.60344966E+01  9.53463880E+00  6.40715776E+01  7.52151616E+00
  2    2    1      O    8   --   7.60352253E+01  9.53464573E+00  4.79957727E+01  7.52152345E+00
  3    3    1      O    8   --   7.60352251E+01  9.53464573E+00  4.79957271E+01  7.52152345E+00
  4    4    2      O    8   --   7.55799699E+01  9.45498510E+00 -8.89620911E+01  7.47032545E+00
  5    5    2      O    8   --   7.55786880E+01  9.45497401E+00  2.60897710E+02  7.47031414E+00
  6    6    2      O    8   --   7.55799701E+01  9.45498510E+00 -8.89620170E+01  7.47032546E+00
  7    7    1      O    8   --   7.60344966E+01  9.53463880E+00  6.40715771E+01  7.52151616E+00
  8    8    1      O    8   --   7.60352253E+01  9.53464573E+00  4.79957771E+01  7.52152345E+00
  9    9    1      O    8   --   7.60352251E+01  9.53464573E+00  4.79957315E+01  7.52152345E+00
  10   10   2      O    8   --   7.55799699E+01  9.45498510E+00 -8.89620843E+01  7.47032545E+00
  11   11   2      O    8   --   7.55786880E+01  9.45497401E+00  2.60897716E+02  7.47031414E+00
  12   12   2      O    8   --   7.55799701E+01  9.45498510E+00 -8.89620100E+01  7.47032546E+00
  13   13   3      Si   14  --   1.73800462E+01  1.05692485E+01 -2.44652021E+01  7.43915365E-01
  14   14   3      Si   14  --   1.73800462E+01  1.05692485E+01 -2.44652021E+01  7.43915365E-01
  15   15   3      Si   14  --   1.73800462E+01  1.05692485E+01 -2.44651989E+01  7.43915365E-01
  16   16   3      Si   14  --   1.73800462E+01  1.05692485E+01 -2.44651989E+01  7.43915365E-01
  17   17   4      Sn   50  --   6.68924973E+01  5.84989331E+02 -4.07068899E+01  1.13572497E+01
  18   18   5      Pb   82  --   8.94033535E+01  7.72981982E+03 -3.47505694E+02  1.37160362E+01
------------------------------------------------------------------------------------------------
  Sum                            1.13550319E+03  8.47102389E+03 -3.26485861E-09  1.18000004E+02
```

critic2 took 1.0 s, reading the grids included, with 16 threads (Intel(R) Xeon(R) Processor @ 2.80GHz).

Then they were found with those settings in the hybrid HSE06.

```
       N       E                     dE             d eps       ncg     rms          rms(c)
DAV:   1    -0.159688712054E+03   -0.15969E+03   -0.32478E+00  1256   0.333E+01    0.210E+00
DAV:   2    -0.159696606903E+03   -0.78948E-02   -0.33306E-01  1648   0.684E+00    0.209E+00
DAV:   3    -0.159672346326E+03    0.24261E-01   -0.37151E-02  1536   0.367E+00    0.163E+00
DAV:   4    -0.159666205957E+03    0.61404E-02   -0.20373E-02  1688   0.213E+00    0.128E+00
DAV:   5    -0.159664585628E+03    0.16203E-02   -0.43517E-03  1360   0.109E+00    0.980E-01
DAV:   6    -0.159663869373E+03    0.71626E-03   -0.10923E-03   720   0.627E-01    0.741E-01
DAV:   7    -0.159663545778E+03    0.32360E-03   -0.42301E-04   648   0.392E-01    0.558E-01
DAV:   8    -0.159663423810E+03    0.12197E-03   -0.34009E-04   608   0.292E-01    0.422E-01
DAV:   9    -0.159663383308E+03    0.40502E-04   -0.22260E-04   560   0.245E-01    0.319E-01
DAV:  10    -0.159663374893E+03    0.84154E-05   -0.18054E-04   536   0.230E-01    0.242E-01
DAV:  11    -0.159663378502E+03   -0.36094E-05   -0.14097E-04   496   0.211E-01    0.184E-01
DAV:  12    -0.159663386347E+03   -0.78451E-05   -0.11240E-04   528   0.198E-01    0.140E-01
DAV:  13    -0.159663394665E+03   -0.83173E-05   -0.91073E-05   528   0.181E-01    0.107E-01
DAV:  14    -0.159663402129E+03   -0.74644E-05   -0.72765E-05   528   0.166E-01
   1 F= -.15966340E+03 E0= -.15966340E+03  d E =-.914326E-23
```

```
* Integrated atomic properties
# Integrable properties 1 to 4
# Id   cp   ncp   Name  Z   mult     Volume            Pop             Lap          electrons
  1    1    1      O    8   --   7.60162754E+01  9.53165925E+00  6.97898386E+01  7.51863795E+00
  2    2    1      O    8   --   7.60182017E+01  9.53168550E+00  4.76883018E+01  7.51866415E+00
  3    3    1      O    8   --   7.60182108E+01  9.53168700E+00  4.76828060E+01  7.51866661E+00
  4    4    2      O    8   --   7.58073887E+01  9.45638846E+00 -1.11796854E+02  7.47189242E+00
  5    5    2      O    8   --   7.58055834E+01  9.45635943E+00  2.68329169E+02  7.47186284E+00
  6    6    2      O    8   --   7.58073812E+01  9.45638743E+00 -1.11804217E+02  7.47189068E+00
  7    7    1      O    8   --   7.60162684E+01  9.53165932E+00  6.97871427E+01  7.51863800E+00
  8    8    1      O    8   --   7.60181998E+01  9.53168497E+00  4.76841299E+01  7.51866371E+00
  9    9    1      O    8   --   7.60182024E+01  9.53168664E+00  4.76818457E+01  7.51866604E+00
  10   10   2      O    8   --   7.58074076E+01  9.45638824E+00 -1.11805369E+02  7.47189239E+00
  11   11   2      O    8   --   7.58055893E+01  9.45635974E+00  2.68340000E+02  7.47186315E+00
  12   12   2      O    8   --   7.58073845E+01  9.45638677E+00 -1.11812199E+02  7.47189003E+00
  13   13   3      Si   14  --   1.75834235E+01  1.05886814E+01 -2.35092043E+01  7.62751700E-01
  14   14   3      Si   14  --   1.75834238E+01  1.05886817E+01 -2.35088285E+01  7.62751781E-01
  15   15   3      Si   14  --   1.75834371E+01  1.05886828E+01 -2.35075231E+01  7.62752556E-01
  16   16   3      Si   14  --   1.75834314E+01  1.05886820E+01 -2.35069517E+01  7.62752061E-01
  17   17   4      Sn   50  --   6.66218704E+01  5.84961224E+02 -3.27449494E+01  1.13418615E+01
  18   18   5      Pb   82  --   8.76015064E+01  7.72970944E+03 -2.92987137E+02  1.36639061E+01
------------------------------------------------------------------------------------------------
  Sum                            1.13550319E+03  8.47095373E+03 -3.10348014E-09  1.18000004E+02
```

The error bar is the root of the sum of the squares of the two changes in each element's mean. It covers the settings and the choice between these two functionals, and not the choice of how to divide space.

| Element | First run (e) | Lighter settings (e) | HSE06 (e) | ± |
| --- | --- | --- | --- | --- |
| Si | +3.259 | +3.256 | +3.237 | 0.019 |
| Sn | +2.642 | +2.643 | +2.658 | 0.015 |
| Pb | +2.283 | +2.284 | +2.336 | 0.052 |
| O | -1.497 | -1.496 | -1.495 | 0.001 |

Hirshfeld's rule divides space otherwise. It shares the density at each point among the atoms in proportion to their free, neutral densities, and usually gives smaller charges. Here it was applied to the smooth valence density of the first run.

```
* Integrated atomic properties
# Integrable properties 1 to 4
# Id   cp   ncp   Name  Z   mult     Volume            Pop             Lap          electrons
  1    1    1      O    8   --   4.64702184E+01  8.25561250E+00 -2.90688022E+00  6.24602463E+00
  2    2    1      O    8   --   4.64701711E+01  8.25560855E+00 -2.85607102E+00  6.24602100E+00
  3    3    1      O    8   --   4.64701717E+01  8.25560856E+00 -2.85607115E+00  6.24602100E+00
  4    4    2      O    8   --   4.71901769E+01  8.28951576E+00 -3.29215190E+00  6.24449069E+00
  5    5    2      O    8   --   4.71902251E+01  8.28951987E+00 -3.22946929E+00  6.24449445E+00
  6    6    2      O    8   --   4.71901764E+01  8.28951576E+00 -3.29215210E+00  6.24449069E+00
  7    7    1      O    8   --   4.64702184E+01  8.25561250E+00 -2.90688022E+00  6.24602463E+00
  8    8    1      O    8   --   4.64701711E+01  8.25560855E+00 -2.85607102E+00  6.24602100E+00
  9    9    1      O    8   --   4.64701717E+01  8.25560856E+00 -2.85607115E+00  6.24602100E+00
  10   10   2      O    8   --   4.71901769E+01  8.28951576E+00 -3.29215190E+00  6.24449069E+00
  11   11   2      O    8   --   4.71902251E+01  8.28951987E+00 -3.22946929E+00  6.24449445E+00
  12   12   2      O    8   --   4.71901764E+01  8.28951576E+00 -3.29215210E+00  6.24449069E+00
  13   13   3      Si   14  --   7.69825232E+01  1.36536984E+01  6.48444731E+00  3.65099836E+00
  14   14   3      Si   14  --   7.69825232E+01  1.36536984E+01  6.48444731E+00  3.65099836E+00
  15   15   3      Si   14  --   7.69825232E+01  1.36536984E+01  6.48444731E+00  3.65099836E+00
  16   16   3      Si   14  --   7.69825232E+01  1.36536984E+01  6.48444731E+00  3.65099836E+00
  17   17   4      Sn   50  --   1.25216178E+02  3.63004219E+02  3.76057035E+00  1.32370294E+01
  18   18   5      Pb   82  --   1.40394636E+02  4.56060692E+03  7.16723207E+00  1.52158965E+01
------------------------------------------------------------------------------------------------
  Sum                            1.13550319E+03  5.07749670E+03  3.29800510E-07  1.18000004E+02
```

critic2 took 4.6 s, reading the grids included, with 16 threads (AMD EPYC).

| Element | Valence | Mean N | Hirshfeld charge (e) | Bader charge (e) |
| --- | --- | --- | --- | --- |
| Si | 4 | 3.651 | +0.349 | +3.259 |
| Sn | 14 | 13.237 | +0.763 | +2.642 |
| Pb | 16 | 15.216 | +0.784 | +2.283 |
| O | 6 | 6.245 | -0.245 | -1.497 |

The nominal charges are oxidation states that were assumed with the composition, and not calculated, so they need not be this structure's. Against them the mean Bader charges are Si +3.26 for +4 (81%), Sn +2.64 for +4 (66%), Pb +2.28 for +4 (57%) and O -1.50 for -2 (75%).

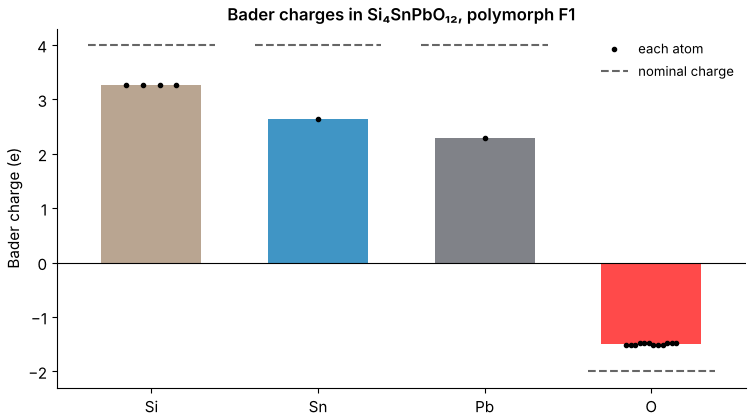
The Bader charge of each atom (dots) and each element's mean (bars), with the assumed nominal charges (dashed).

Neighbours are pairs with no third atom in the sphere that they span, and within 1.2 times either atom's nearest distance, with each distance scaled by the two covalent radii. A contact with under a fifth of the density of the densest one between the same elements is left out, as is one whose line dips twice. Along each pair's straight line the density of all electrons was interpolated, and its least value found. That lies close to the bond critical point of an unbent bond. It is low where closed shells touch, and higher where electrons are shared. Its place divides the distance into two radii.

| Pair | Distance (Å) | In the cell | Least density (e/Å³) | First radius (Å) | Second radius (Å) |
| --- | --- | --- | --- | --- | --- |
| Si–O2 | 1.762 | 12 | 0.769 | 0.70 | 1.06 |
| Si–O1 | 1.780 | 12 | 0.737 | 0.71 | 1.07 |
| Sn–O1 | 2.080 | 6 | 0.643 | 1.06 | 1.02 |
| Pb–O2 | 2.182 | 6 | 0.603 | 1.16 | 1.03 |

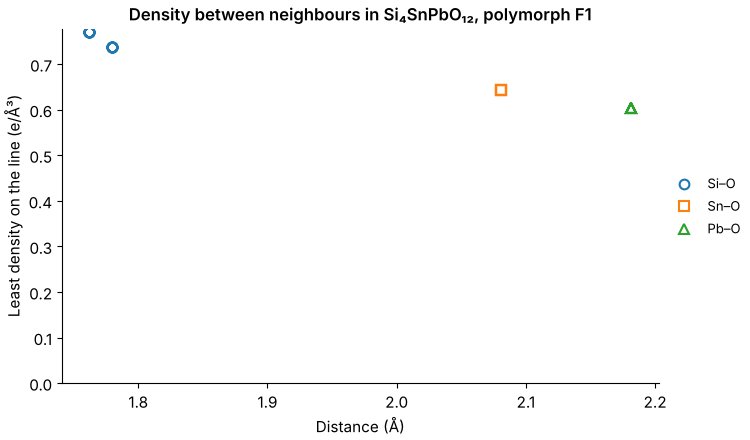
The least electron density on the straight line between each pair of neighbours, against their distance.

This is the density in e/Å³ along the densest contact of each pair of elements, against the share of the way from the first atom to the second.

| Share | Si–O, 1.76 Å | Sn–O, 2.08 Å | Pb–O, 2.18 Å |
| --- | --- | --- | --- |
| 0.15 | 28.4 | 31.8 | 51.8 |
| 0.20 | 10.6 | 20.7 | 20.6 |
| 0.25 | 3.82 | 11 | 10.7 |
| 0.30 | 1.57 | 5.12 | 5.27 |
| 0.35 | 0.902 | 2.38 | 2.6 |
| 0.40 | 0.769 | 1.22 | 1.37 |
| 0.45 | 0.824 | 0.771 | 0.835 |
| 0.50 | 0.972 | 0.645 | 0.632 |
| 0.55 | 1.22 | 0.692 | 0.614 |
| 0.60 | 1.59 | 0.879 | 0.737 |
| 0.65 | 2.15 | 1.24 | 1.03 |
| 0.70 | 2.97 | 1.86 | 1.58 |
| 0.75 | 4.1 | 2.83 | 2.48 |
| 0.80 | 5.52 | 4.26 | 3.88 |
| 0.85 | 7.45 | 6.1 | 5.75 |

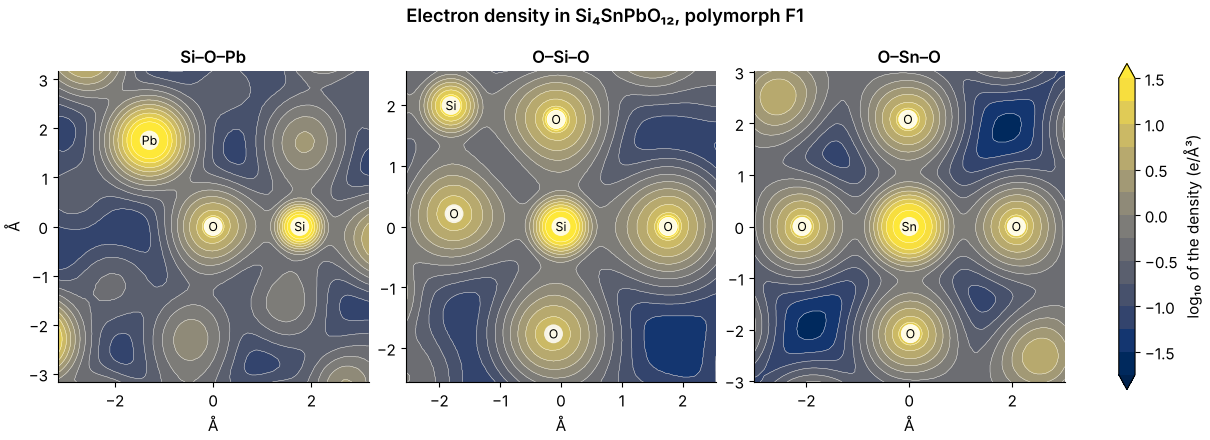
The density of all electrons in planes through Si–O–Pb, O–Si–O and O–Sn–O, with contours a quarter of a decade apart. Atoms within 0.35 Å of a plane are labelled.

The electron localisation function, ELF, is near 1 where electrons pair, 0.5 in a uniform gas, and near 0 between closed shells. It was found from the smooth valence orbitals on a grid of 28×28×54 points, so it is only qualitative near a nucleus, and means nothing inside the cores. These are its values along the same lines.

| Share | Si–O | Sn–O | Pb–O |
| --- | --- | --- | --- |
| 0.25 | 0.25 | 0.05 | 0.17 |
| 0.30 | 0.45 | 0.12 | 0.16 |
| 0.35 | 0.64 | 0.19 | 0.24 |
| 0.40 | 0.77 | 0.23 | 0.32 |
| 0.45 | 0.82 | 0.23 | 0.31 |
| 0.50 | 0.85 | 0.27 | 0.27 |
| 0.55 | 0.86 | 0.43 | 0.32 |
| 0.60 | 0.87 | 0.65 | 0.52 |
| 0.65 | 0.87 | 0.80 | 0.73 |
| 0.70 | 0.85 | 0.84 | 0.82 |
| 0.75 | 0.80 | 0.83 | 0.83 |

| Pair | Mean ELF where the density is least |
| --- | --- |
| Si–O | 0.76 |
| Sn–O | 0.29 |
| Pb–O | 0.28 |

Only the outer shell of Si counts in this ELF, which raises it beside that element even where a bond is ionic. A high value there doesn't show covalent bonding.

Its maxima above 0.6 that lie over 0.45 Å from every nucleus mark bonding pairs, lone pairs, or the closed outer shell of an anion or a cation. One this close to a heavy atom can lie inside its core. In a void with almost no density the function is unreliable. Those over 0.5 Å beyond the nearest atom's covalent radius aren't listed. This is the highest beside each site.

| Nearest site | ELF | Fractional position | Distance (Å) | Next nearest | Its distance (Å) |
| --- | --- | --- | --- | --- | --- |
| O2 | 0.89 | 0.000 0.464 0.593 | 0.63 | Si | 1.98 |
| O1 | 0.88 | 0.000 0.571 0.926 | 0.64 | Si | 2.06 |

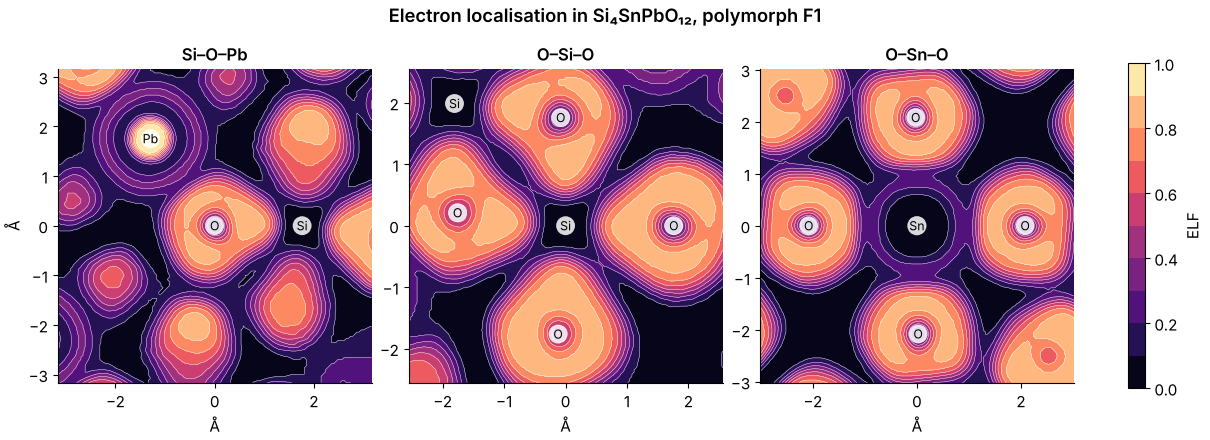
The electron localisation function of the valence electrons in planes through Si–O–Pb, O–Si–O and O–Sn–O. Atoms within 0.35 Å of a plane are labelled, and values inside their cores mean nothing. Any specks or ragged edges where the density is low are numerical noise.

VASP averages an electron's electrostatic energy in the smooth density over a small sphere round each nucleus. Between atoms of one element, a lower energy tends to bind the core electrons more tightly. It isn't a core level, which also feels exchange and correlation, and the true shape of the atom's own shells inside its sphere. So calculated core levels can split by more or less. These are VASP's values in eV, with the atoms in order of atomic number.

```
 average (electrostatic) potential at core
       1-116.6172       2-116.6172       3-116.6172       4-116.5777       5-116.5777
       6-116.5777       7-116.6172       8-116.6172       9-116.6172      10-116.5777
      11-116.5777      12-116.5777      13 -84.9699      14 -84.9699      15 -84.9699
      16 -84.9699      17 -78.8264      18 -53.8067
```

| Site | Energy at the core (eV) | Below the element's mean (eV) | Madelung potential of the Bader charges (V) | Of the nominal charges (V) |
| --- | --- | --- | --- | --- |
| Si | -84.970 | 0.00 | -38.32 | -49.11 |
| Sn | -78.826 | 0.00 | -29.21 | -42.73 |
| Pb | -53.807 | 0.00 | -25.71 | -40.67 |
| O1 | -116.617 | +0.02 | +21.41 | +27.08 |
| O2 | -116.578 | -0.02 | +20.17 | +27.03 |

The Madelung potentials are Ewald sums over point charges at the other nuclei. A higher one binds electrons more tightly, but it leaves out the atom's own charge and the shapes of its neighbours, so it need not follow small shifts. Their energy, E = ½ Σ qV, is -28.03 eV per atom with the Bader charges and -49.13 with the nominal ones.
